# Inelastic neutron scattering: BeCr2Pt2F12, polymorph S10

The nominal charges in BeCr2Pt2F12 are Be +2, Cr +3, Pt +2 and F -1.

The phonons here are calculated in the learned interatomic potential that was used for the structure search.

A neutron that creates a phonon loses that phonon's energy, so the scattering at each momentum transfer Q maps the spectrum. For one mode of angular frequency ω and eigenvector e, the strength is |Σ b·exp(−Q·U·Q/2)·(Q·e)/√m|²·(n + 1)·ħ/(2ω). Σ runs over the primitive cell's N atoms, b is the natural element's coherent scattering length in pymatgen's table, U the atom's mean square displacement, m its mass and n the mode's occupation. The dynamical matrix is taken at Q with the atoms' positions in its phases, so e already holds the phase factor through which the atoms interfere. S(Q, E) is the sum of the strengths in an energy bin, averaged over the directions of Q, and divided by N and by the bin's width. Modes under 0.1 THz are left out.

## Polymorph S10

The phonons are the learned potential's, from a supercell of 3434 atoms. In each of 40 shells of Q, 0.25 1/Å thick, 100 vectors were drawn at random. The table gives S(Q, E) in thousandths of fm² per meV and atom, averaged over ranges of Q in 1/Å. Empty rows are skipped. Below the optical modes the scattering comes from few of the vectors, and is the least sure. Warming fills the low modes, but its thermal factor also weakens every one-phonon line, so the warm spectrum can lie under the cold one at high energies.

| Energy (meV) | 20 K, Q 0 to 2 | 20 K, Q 2 to 4 | 20 K, Q 4 to 6 | 20 K, Q 6 to 8 | 20 K, Q 8 to 10 | 300 K, Q 2 to 10 |
| --- | --- | --- | --- | --- | --- | --- |
| 0.0 to 2.6 | 0.2 | 5.8 | 12.9 | 47.3 | 22.4 | 186.4 |
| 2.6 to 5.2 | 0.4 | 8.7 | 20.1 | 27.7 | 51.1 | 124.4 |
| 5.2 to 7.8 | 2.0 | 17.8 | 53.7 | 90.4 | 142.7 | 229.1 |
| 7.8 to 10.4 | 1.9 | 20.8 | 57.2 | 98.3 | 148.3 | 196.5 |
| 10.4 to 13.0 | 1.6 | 18.2 | 49.7 | 86.7 | 134.6 | 138.1 |
| 13.0 to 15.6 | 1.9 | 24.2 | 69.0 | 110.5 | 165.6 | 149.0 |
| 15.6 to 18.2 | 2.4 | 26.6 | 72.1 | 119.0 | 181.1 | 143.3 |
| 18.2 to 20.8 | 2.1 | 25.0 | 67.1 | 113.1 | 168.2 | 122.2 |
| 20.8 to 23.4 | 2.3 | 22.5 | 56.9 | 101.5 | 151.2 | 100.0 |
| 23.4 to 26.0 | 2.0 | 17.0 | 41.4 | 76.3 | 110.1 | 69.0 |
| 26.0 to 28.7 | 1.6 | 13.8 | 35.6 | 62.5 | 93.3 | 54.4 |
| 28.7 to 31.3 | 2.4 | 17.1 | 45.7 | 77.4 | 118.1 | 64.5 |
| 31.3 to 33.9 | 2.4 | 13.6 | 38.2 | 67.6 | 99.4 | 52.1 |
| 33.9 to 36.5 | 1.8 | 10.4 | 27.6 | 47.3 | 71.0 | 36.1 |
| 36.5 to 39.1 | 3.0 | 12.7 | 34.0 | 61.0 | 89.6 | 45.1 |
| 39.1 to 41.7 | 1.5 | 8.0 | 23.8 | 40.4 | 61.9 | 29.7 |
| 41.7 to 44.3 | 1.9 | 10.7 | 31.7 | 52.7 | 82.5 | 39.1 |
| 44.3 to 46.9 | 0.9 | 4.9 | 13.6 | 24.3 | 38.0 | 17.6 |
| 46.9 to 49.5 | 0.7 | 4.3 | 12.1 | 20.9 | 30.6 | 14.8 |
| 49.5 to 52.1 | 0.4 | 3.5 | 12.2 | 18.5 | 31.1 | 13.8 |
| 52.1 to 54.7 | 0.6 | 3.8 | 10.4 | 18.5 | 26.5 | 12.6 |
| 54.7 to 57.3 | 0.4 | 1.9 | 6.7 | 10.4 | 16.5 | 7.5 |
| 57.3 to 59.9 | 0.6 | 4.7 | 13.5 | 21.5 | 35.3 | 15.7 |
| 59.9 to 62.5 | 0.8 | 4.6 | 14.0 | 23.3 | 37.9 | 16.6 |
| 62.5 to 65.1 | 1.2 | 7.7 | 23.5 | 36.2 | 62.3 | 27.0 |
| 65.1 to 67.7 | 0.7 | 4.6 | 14.1 | 21.8 | 40.5 | 16.5 |
| 67.7 to 70.3 | 0.7 | 4.2 | 13.3 | 20.8 | 34.5 | 14.7 |
| 70.3 to 72.9 | 0.5 | 2.7 | 7.3 | 12.3 | 19.4 | 8.4 |
| 72.9 to 75.5 | 0.3 | 1.3 | 4.1 | 6.8 | 12.1 | 4.8 |
| 75.5 to 78.1 | 1.3 | 5.3 | 14.7 | 26.3 | 39.9 | 16.9 |
| 78.1 to 80.7 | 0.7 | 2.3 | 6.2 | 10.6 | 17.3 | 7.1 |
| 80.7 to 83.4 | 0.3 | 0.9 | 2.5 | 4.7 | 7.1 | 2.8 |
| 83.4 to 86.0 | 0.2 | 0.5 | 1.5 | 3.1 | 4.9 | 1.8 |
| 96.4 to 99.0 | 0.7 | 6.1 | 11.2 | 27.4 | 29.8 | 14.8 |
| 99.0 to 101.6 | 0.4 | 4.4 | 6.5 | 16.0 | 19.6 | 9.2 |
| 101.6 to 104.2 | 0.3 | 3.8 | 6.1 | 13.9 | 15.7 | 7.8 |
| 104.2 to 106.8 | 0.5 | 3.1 | 6.3 | 13.2 | 16.5 | 7.7 |
| 106.8 to 109.4 | 0.4 | 2.6 | 5.0 | 11.2 | 13.2 | 6.3 |
| 109.4 to 112.0 | 0.4 | 2.9 | 5.1 | 11.7 | 14.1 | 6.7 |
| 112.0 to 114.6 | 0.4 | 2.9 | 5.3 | 12.5 | 15.8 | 7.2 |
| 114.6 to 117.2 | 0.2 | 1.1 | 2.1 | 4.3 | 6.7 | 2.8 |

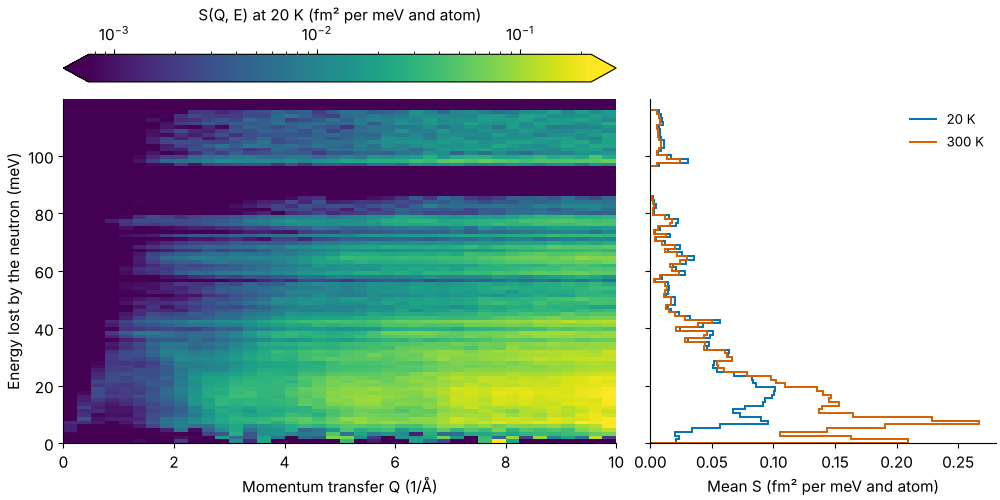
The coherent one-phonon scattering by a powder of S10 at 20 K (left, on a logarithmic scale), and its mean over Q from 2 to 10 1/Å at two temperatures (right). The speckle comes from sampling 100 vectors in each shell of Q.

These are the peaks of the mean spectrum at 20 K. A peak is a bin, 1.30 meV wide, that stands over three combined standard errors above the dip between it and any higher one. The search starts after the first bin that lies wholly above 0.1 THz, and at most the ten highest are listed.

| Energy (meV) | THz | S (fm² per meV and atom) | Standard error of S over ten batches of directions |
| --- | --- | --- | --- |
| 7.2 | 1.73 | 0.0956 | ±0.0038 |
| 18.9 | 4.57 | 0.1011 | ±0.0017 |
| 29.3 | 7.09 | 0.0661 | ±0.0008 |
| 38.4 | 9.29 | 0.0506 | ±0.0007 |
| 42.3 | 10.23 | 0.0567 | ±0.0006 |
| 59.3 | 14.33 | 0.0278 | ±0.0004 |
| 64.5 | 15.59 | 0.0358 | ±0.0006 |
| 68.4 | 16.53 | 0.0244 | ±0.0004 |
| 77.5 | 18.74 | 0.0226 | ±0.0004 |
| 98.3 | 23.78 | 0.0304 | ±0.0009 |

## Limits

The bars cover the sampling alone. Incoherent scattering, absorption, scattering by several phonons and the modes' widths are left out, as is which Q and E an instrument can reach. No separate long-range electric term is added to the phonons, so the splitting of longitudinal from transverse optical modes is missing at Γ and rough near it. The potential has no spins, and magnetic scattering is left out.
